# Permittivity and Born charges: PoGeO3, polymorph S7

The nominal charges in PoGeO3 are Po +2, Ge +4 and O -2.

## The electrons' response

A steady field polarises the electrons while the nuclei stay where they are. Density-functional perturbation theory gives that response, local fields included, here in r²SCAN in our DFT code, starting from a mesh of 8×6×4 k-points. The cell is the one that was relaxed for the vibrations, in r²SCAN+rVV10, and the axes are its Cartesian ones. The gap in this run is 0.89 eV. Our DFT code warns that this mesh is coarse for a field, which can put ε∞ off by several percent.

It printed the following, with the sites numbered from 0 in the order O1, O2, O3, O4, O5, O6, O7, O8, O9, O10, O11, O12, Ge1, Ge2, Ge3, Ge4, Po1, Po2, Po3, Po4.

```
  ε∞ (high-frequency dielectric tensor):
        6.462940     0.000000    -0.305981
        0.000000     7.480507    -0.000000
       -0.305981    -0.000000    11.395615
  Born effective charges Z* (e; rows j = field, columns β = displacement):
    site 0:
        -1.67658   -0.04578    0.05775
        -0.10187   -3.03439   -0.04375
         0.28286   -0.19108   -2.39248
    site 1:
        -1.67658    0.04578    0.05775
         0.10187   -3.03439    0.04375
         0.28286    0.19108   -2.39248
    site 2:
        -3.48801    0.09700   -0.55563
         0.84510   -2.20137    0.06641
        -0.52544   -0.15857   -2.42229
    site 3:
        -3.86907    0.87002   -0.29126
        -0.56950   -1.95382   -1.29678
        -1.10925   -1.26865   -3.07949
    site 4:
        -3.48801   -0.09700   -0.55563
        -0.84510   -2.20137   -0.06641
        -0.52544    0.15857   -2.42229
    site 5:
        -3.86907   -0.87002   -0.29126
         0.56950   -1.95382    1.29678
        -1.10925    1.26865   -3.07949
    site 6:
        -3.86907   -0.87002   -0.29126
         0.56950   -1.95382    1.29678
        -1.10925    1.26865   -3.07949
    site 7:
        -3.48801   -0.09700   -0.55563
        -0.84510   -2.20137   -0.06641
        -0.52544    0.15857   -2.42229
    site 8:
        -3.86907    0.87002   -0.29126
        -0.56950   -1.95382   -1.29678
        -1.10925   -1.26865   -3.07949
    site 9:
        -3.48801    0.09700   -0.55563
         0.84510   -2.20137    0.06641
        -0.52544   -0.15857   -2.42229
    site 10:
        -1.67658    0.04578    0.05775
         0.10187   -3.03439    0.04375
         0.28286    0.19108   -2.39248
    site 11:
        -1.67658   -0.04578    0.05775
        -0.10187   -3.03439   -0.04375
         0.28286   -0.19108   -2.39248
    site 12:
         3.47939    0.00000   -0.86138
         0.00000    5.42446    0.00000
        -0.66092    0.00000    3.85639
    site 13:
         4.17415   -0.00000    0.26607
         0.00000    4.62279   -0.00000
        -1.21682   -0.00000    4.75419
    site 14:
         4.17415   -0.00000    0.26607
         0.00000    4.62279   -0.00000
        -1.21682   -0.00000    4.75419
    site 15:
         3.47939    0.00000   -0.86138
         0.00000    5.42446    0.00000
        -0.66092    0.00000    3.85639
    site 16:
         5.98730   -0.00000    0.89660
        -0.00000    3.37725   -0.00000
         2.88493   -0.00000    7.65197
    site 17:
         4.42647   -0.00000    1.27700
        -0.00000    0.95464    0.00000
         1.69646    0.00000   -0.47403
    site 18:
         4.42647   -0.00000    1.27700
        -0.00000    0.95464    0.00000
         1.69646    0.00000   -0.47403
    site 19:
         5.98730   -0.00000    0.89660
        -0.00000    3.37725   -0.00000
         2.88493   -0.00000    7.65197
  Z* charge neutrality: 5.396e-2 e pre-enforcement
  solved inside a basis spanned on kpoints, on 12×10×8 k-points, which do not settle them: ε∞ is read to err by 7.5e-2, Z* by 1.5e-1 e
```

From the change between its meshes, our DFT code puts the error of ε∞ at 0.075 and that of the charges at 0.15 e.

The principal values of the electronic permittivity ε∞ are 6.444, 7.481 and 11.415, with a mean of 8.446. Their square roots, 2.539, 2.735 and 3.379, are the refractive indices well below the gap and above the vibrations.

## Born charges

A Born charge Z*(αβ) is the dipole along α that appears for each Å that the atom moves along β, which is also the force along β in a field along α. The charges have to sum to zero over the cell. Our DFT code's raw ones missed that by 0.054 e, which it took off itself. The printed tensors come to the following in e, for one atom of each site:

| Site | Atoms | Mean | Principal values of the symmetric part |
| --- | --- | --- | --- |
| O1 | 4 | -2.368 | -3.06 -2.42 -1.63 |
| O3 | 4 | -2.704 | -3.82 -2.37 -1.92 |
| O4 | 4 | -2.967 | -4.44 -3.44 -1.02 |
| Ge1 | 2 | 4.253 | 2.88 4.45 5.42 |
| Ge2 | 2 | 4.517 | 3.91 4.62 5.02 |
| Po1 | 2 | 5.672 | 3.38 4.75 8.89 |
| Po2 | 2 | 1.636 | -0.89 0.95 4.84 |

The mean Born charges are -2.68 on O (nominally -2), +4.39 on Ge (nominally +4) and +3.65 on Po (nominally +2). A Born charge differs from the ion's own charge because electrons shift along the bonds as their lengths change. The nominal charges are only those assumed for the formula, and needn't be the ions' own.

## The lattice's part

In a slow field the ions move too, along the modes that were calculated for the vibrations at Γ. A mode with the mass-weighted eigenvector e has the dipole p(α) = Σ Z*(αβ) e(β)/√m, summed over the atoms, and adds 4π(e²/4πε₀) p(α) p(β)/(V ω²) to the permittivity, where e²/4πε₀ = 14.400 eV Å.

For the mode that adds most, at 34 cm⁻¹ (Bu), |p|² is 1.06245 e²/amu, ω² is 0.00415 eV/Å²/amu and V is 275.83 Å³. So it adds 4π × 14.400 × 1.06245/(275.83 × 0.00415) = 168.073 to the trace, or 56.024 to the mean. All the real modes that carry a dipole follow.

| cm⁻¹ | Symmetry | Dipole p (e/√amu) | Δε xx | yy | zz | yz | xz | xy | Mean |
| --- | --- | --- | --- | --- | --- | --- | --- | --- | --- |
| 33.6 | Bu | 0.4139 0.0000 0.9440 | 27.101 | 0.000 | 140.972 | 0.000 | 61.810 | 0.000 | 56.024 |
| 94.5 | Bu | 0.1154 0.0000 0.5221 | 0.266 | 0.000 | 5.445 | 0.000 | 1.204 | 0.000 | 1.904 |
| 102.1 | Bu | 0.0716 0.0000 0.2986 | 0.088 | 0.000 | 1.525 | 0.000 | 0.366 | 0.000 | 0.537 |
| 105.2 | Au | 0.0000 -0.4020 0.0000 | 0.000 | 2.604 | 0.000 | 0.000 | 0.000 | 0.000 | 0.868 |
| 131.1 | Au | 0.0000 0.5335 0.0000 | 0.000 | 2.955 | 0.000 | 0.000 | 0.000 | 0.000 | 0.985 |
| 141.2 | Bu | -0.6119 0.0000 -0.2143 | 3.350 | 0.000 | 0.411 | 0.000 | 1.173 | 0.000 | 1.254 |
| 195.3 | Bu | 1.1415 0.0000 0.5284 | 6.098 | 0.000 | 1.306 | 0.000 | 2.822 | 0.000 | 2.468 |
| 209.2 | Bu | 0.3875 0.0000 -0.3708 | 0.612 | 0.000 | 0.560 | 0.000 | -0.585 | 0.000 | 0.391 |
| 251.3 | Au | 0.0000 0.0337 0.0000 | 0.000 | 0.003 | 0.000 | 0.000 | 0.000 | 0.000 | 0.001 |
| 276.8 | Bu | -0.7681 0.0000 -1.2874 | 1.373 | 0.000 | 3.858 | 0.000 | 2.302 | 0.000 | 1.744 |
| 286.8 | Bu | 0.7109 0.0000 0.1322 | 1.096 | 0.000 | 0.038 | 0.000 | 0.204 | 0.000 | 0.378 |
| 301.2 | Au | 0.0000 0.1293 0.0000 | 0.000 | 0.033 | 0.000 | 0.000 | 0.000 | 0.000 | 0.011 |
| 358.9 | Bu | 0.1993 0.0000 -1.4790 | 0.055 | 0.000 | 3.029 | 0.000 | -0.408 | 0.000 | 1.028 |
| 374.1 | Au | 0.0000 2.1525 0.0000 | 0.000 | 5.906 | 0.000 | 0.000 | 0.000 | 0.000 | 1.969 |
| 397.7 | Au | 0.0000 0.7090 0.0000 | 0.000 | 0.567 | 0.000 | 0.000 | 0.000 | 0.000 | 0.189 |
| 422.1 | Bu | 0.4282 0.0000 -0.5991 | 0.184 | 0.000 | 0.359 | 0.000 | -0.257 | 0.000 | 0.181 |
| 423.0 | Bu | 0.2150 0.0000 0.9425 | 0.046 | 0.000 | 0.886 | 0.000 | 0.202 | 0.000 | 0.311 |
| 494.5 | Au | 0.0000 0.1774 0.0000 | 0.000 | 0.023 | 0.000 | 0.000 | 0.000 | 0.000 | 0.008 |
| 514.5 | Au | 0.0000 0.3901 0.0000 | 0.000 | 0.103 | 0.000 | 0.000 | 0.000 | 0.000 | 0.034 |
| 530.4 | Bu | -2.3031 0.0000 0.1572 | 3.363 | 0.000 | 0.016 | 0.000 | -0.230 | 0.000 | 1.126 |
| 550.6 | Au | 0.0000 -0.9148 0.0000 | 0.000 | 0.492 | 0.000 | 0.000 | 0.000 | 0.000 | 0.164 |
| 564.5 | Bu | -0.5835 0.0000 -0.8116 | 0.191 | 0.000 | 0.369 | 0.000 | 0.265 | 0.000 | 0.186 |
| 588.2 | Bu | -0.3747 0.0000 0.5509 | 0.072 | 0.000 | 0.156 | 0.000 | -0.106 | 0.000 | 0.076 |
| 631.1 | Au | 0.0000 0.1213 0.0000 | 0.000 | 0.007 | 0.000 | 0.000 | 0.000 | 0.000 | 0.002 |
| 642.9 | Bu | -0.0224 0.0000 0.1617 | 0.000 | 0.000 | 0.011 | 0.000 | -0.002 | 0.000 | 0.004 |
| 678.9 | Au | 0.0000 0.1786 0.0000 | 0.000 | 0.012 | 0.000 | 0.000 | 0.000 | 0.000 | 0.004 |
| 726.6 | Au | 0.0000 -0.0419 0.0000 | 0.000 | 0.001 | 0.000 | 0.000 | 0.000 | 0.000 | 0.000 |

With ε∞, the static permittivity is:

```
 50.357    0.000   68.453
  0.000   20.186    0.000
 68.453    0.000  170.337
```

Its principal values are 19.33, 20.19 and 201.37, with a mean of 80.29, of which the lattice gives 89%. It is the value at fixed cell shape, harmonic and at 0 K.

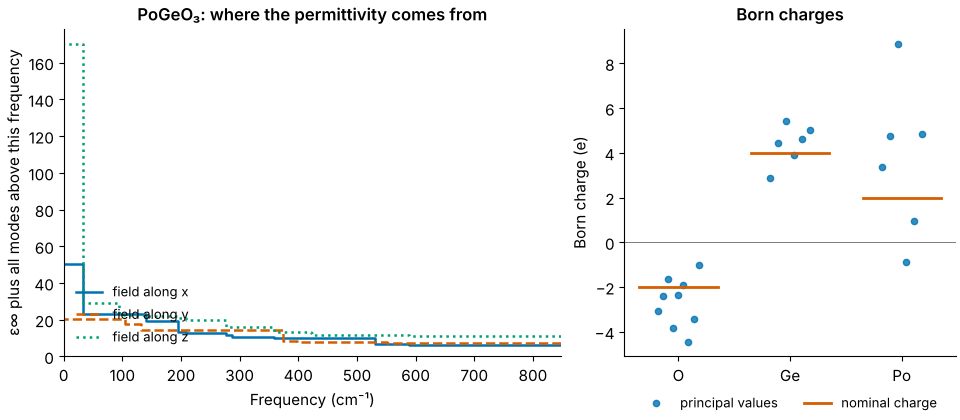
Left: the diagonal entries of the permittivity of polymorph S7 of PoGeO3, as ε∞ plus what each real polar mode adds, summed from the highest mode down, so that they reach the static values at zero frequency. Right: the three principal values of the Born charge of each site, by element.

## Longitudinal modes

A long longitudinal wave of polarisation carries its own field, which stiffens it. For a wave along the unit vector q, the dynamical matrix gains 4π(e²/4πε₀) (q·p)(q·p)′/(V q·ε∞·q) between any two polar modes. The table has the polar modes' frequencies in cm⁻¹, in order, without that field and for waves along each axis. A row needn't be one mode throughout, since the field mixes them.

| No field | q along x | q along y | q along z |
| --- | --- | --- | --- |
| 33.6 | 48.8 | 33.6 | 72.0 |
| 94.5 | 95.0 | 94.5 | 100.1 |
| 102.1 | 102.3 | 102.1 | 105.2 |
| 105.2 | 105.2 | 110.5 | 118.9 |
| 131.1 | 131.1 | 141.2 | 131.1 |
| 141.2 | 149.3 | 145.3 | 143.5 |
| 195.3 | 207.4 | 195.3 | 200.1 |
| 209.2 | 233.3 | 209.2 | 213.0 |
| 251.3 | 251.3 | 251.3 | 251.3 |
| 276.8 | 282.0 | 276.8 | 286.7 |
| 286.8 | 301.2 | 286.8 | 301.2 |
| 301.2 | 322.7 | 301.4 | 301.7 |
| 358.9 | 360.5 | 358.9 | 374.1 |
| 374.1 | 374.1 | 395.1 | 392.6 |
| 397.7 | 397.7 | 422.1 | 397.7 |
| 422.1 | 422.8 | 423.0 | 422.3 |
| 423.0 | 426.3 | 480.0 | 469.7 |
| 494.5 | 494.5 | 496.7 | 494.5 |
| 514.5 | 514.5 | 520.3 | 514.5 |
| 530.4 | 550.6 | 530.4 | 530.9 |
| 550.6 | 562.1 | 564.5 | 550.6 |
| 564.5 | 586.6 | 588.2 | 575.4 |
| 588.2 | 631.1 | 597.7 | 600.3 |
| 631.1 | 642.9 | 632.1 | 631.1 |
| 642.9 | 678.9 | 642.9 | 643.6 |
| 678.9 | 700.4 | 680.2 | 678.9 |
| 726.6 | 726.6 | 726.6 | 726.6 |

The Lyddane–Sachs–Teller relation checks the bookkeeping: the product of the squared frequencies with the field, over that without it, has to equal ε(0)/ε∞ along q. Along x the product is 7.792, and 50.357/6.463 = 7.792. Along y the product is 2.698, and 20.186/7.481 = 2.698. Along z the product is 14.948, and 170.337/11.396 = 14.948.

Over all directions the highest polar vibration reaches 727 cm⁻¹, against 727 without the field.

## Error bars

The response was calculated again on the same structure in HSE06, from a mesh of 4×3×3, to see how much rests on the functional. That run printed:

```
  ε∞ (high-frequency dielectric tensor):
        6.002201     0.000000    -0.377600
        0.000000     6.872881    -0.000000
       -0.377600    -0.000000    10.912985
  Born effective charges Z* (e; rows j = field, columns β = displacement):
    site 0:
        -1.69860   -0.04478    0.05711
        -0.08872   -3.02760   -0.03481
         0.28056   -0.18092   -2.39203
    site 1:
        -1.69860    0.04478    0.05711
         0.08872   -3.02760    0.03481
         0.28056    0.18092   -2.39203
    site 2:
        -3.51803    0.09905   -0.54882
         0.86461   -2.21053    0.08253
        -0.49936   -0.14980   -2.44714
    site 3:
        -3.89304    0.88235   -0.27865
        -0.60419   -1.98333   -1.34848
        -1.19226   -1.35021   -3.26622
    site 4:
        -3.51803   -0.09905   -0.54882
        -0.86461   -2.21053   -0.08253
        -0.49936    0.14980   -2.44714
    site 5:
        -3.89304   -0.88235   -0.27865
         0.60419   -1.98333    1.34848
        -1.19226    1.35021   -3.26622
    site 6:
        -3.89304   -0.88235   -0.27865
         0.60419   -1.98333    1.34848
        -1.19226    1.35021   -3.26622
    site 7:
        -3.51803   -0.09905   -0.54882
        -0.86461   -2.21053   -0.08253
        -0.49936    0.14980   -2.44714
    site 8:
        -3.89304    0.88235   -0.27865
        -0.60419   -1.98333   -1.34848
        -1.19226   -1.35021   -3.26622
    site 9:
        -3.51803    0.09905   -0.54882
         0.86461   -2.21053    0.08253
        -0.49936   -0.14980   -2.44714
    site 10:
        -1.69860    0.04478    0.05711
         0.08872   -3.02760    0.03481
         0.28056    0.18092   -2.39203
    site 11:
        -1.69860   -0.04478    0.05711
        -0.08872   -3.02760   -0.03481
         0.28056   -0.18092   -2.39203
    site 12:
         3.55276    0.00000   -0.85305
         0.00000    5.47469    0.00000
        -0.68789    0.00000    3.92852
    site 13:
         4.23308   -0.00000    0.27076
         0.00000    4.67498   -0.00000
        -1.21535   -0.00000    4.78456
    site 14:
         4.23308   -0.00000    0.27076
         0.00000    4.67498   -0.00000
        -1.21535   -0.00000    4.78456
    site 15:
         3.55276    0.00000   -0.85305
         0.00000    5.47469    0.00000
        -0.68789    0.00000    3.92852
    site 16:
         5.99927   -0.00000    0.82353
        -0.00000    3.43119   -0.00000
         2.95951   -0.00000    8.13304
    site 17:
         4.43422   -0.00000    1.29948
        -0.00000    0.86204    0.00000
         1.76584    0.00000   -0.63533
    site 18:
         4.43422   -0.00000    1.29948
        -0.00000    0.86204    0.00000
         1.76584    0.00000   -0.63533
    site 19:
         5.99927   -0.00000    0.82353
        -0.00000    3.43119   -0.00000
         2.95951   -0.00000    8.13304
  Z* charge neutrality: 6.602e-2 e pre-enforcement
  solved inside a basis spanned on kpoints, on 8×6×6 k-points, which do not settle them: ε∞ is read to err by 3.1e-1, Z* by 3.3e-1 e
```

Its mean ε∞ is 7.9294, and its Born charges differ from the first run's by at most 0.482 e. Our DFT code puts this run's own error in ε∞ at 0.31.

The mean of ε∞ is 8.45 ± 0.08. Worked out again, it changes by 0.075 with ε∞ raised by the program's estimate of its error. With the field's response in HSE06 instead it is 7.93, which the error bar leaves out.

The mean static permittivity is 80.3 ± 6.3. Worked out again, it changes by 5.52 with every frequency raised by 2.58%, as the tests moved the first frozen mode, with its noise added in quadrature; by 2.84 with the Born charges raised by the program's estimate of their error; by 0.07 with ε∞ raised by the program's estimate of its error. In quadrature those give 6.21. With the field's response in HSE06 instead it is 85.1, which the error bar leaves out.

By our DFT code's own warning the response is unsettled on its k-mesh, so the true error from the mesh may be several times these bars.

The error bars are numerical, and rounded up. They leave out the functional's own error, which is usually the larger, and all effects of temperature.

```
Our DFT code, HSE06, ε∞ and the Born charges: 20 atoms (C2/c at rest), 4×3×3 k-points, 500 eV, 9.7 min on one NVIDIA H100 GPU
Our DFT code, r²SCAN, ε∞ and the Born charges: 20 atoms (C2/c at rest), 8×6×4 k-points, 500 eV, 6.8 min on one NVIDIA H100 GPU
```

## Limits

The static value is harmonic, at 0 K and fixed cell shape, and leaves out any conduction by ions or electrons. The gap in r²SCAN is 0.89 eV. Such functionals usually make gaps too narrow, which makes ε∞ too high. At a narrow gap ε∞ converges slowly with the k-points, and our DFT code's own estimate of that error, on which the error bars rest, can be too small.
